# The vibrations of BaCaPb4Br2O5

The nominal charges in BaCaPb4Br2O5 are Ba +2, Ca +2, Pb +2, Br -1 and O -2. These are the harmonic vibrations of its low states, in a learned interatomic potential.

## S1, at 0.0 meV/atom

Harmonic phonons, in a supercell of 104 atoms: the mean frequency is 6.12 THz and the highest 17.37 THz.
This small supercell only interpolates most wave vectors, so imaginary modes in it are weak evidence of instability. They came out at q = (0, 0.5, 0), 0.41i THz (its cell is too large to follow); q = (0, 0, 0.5), 0.37i THz (its cell is too large to follow).
The zero-point energy is 38.0 meV/atom. The vibrational free energy is -23.5 meV/atom at 300 K and -338.8 at 900 K, with entropies of 4.27 and 7.41 k per atom.

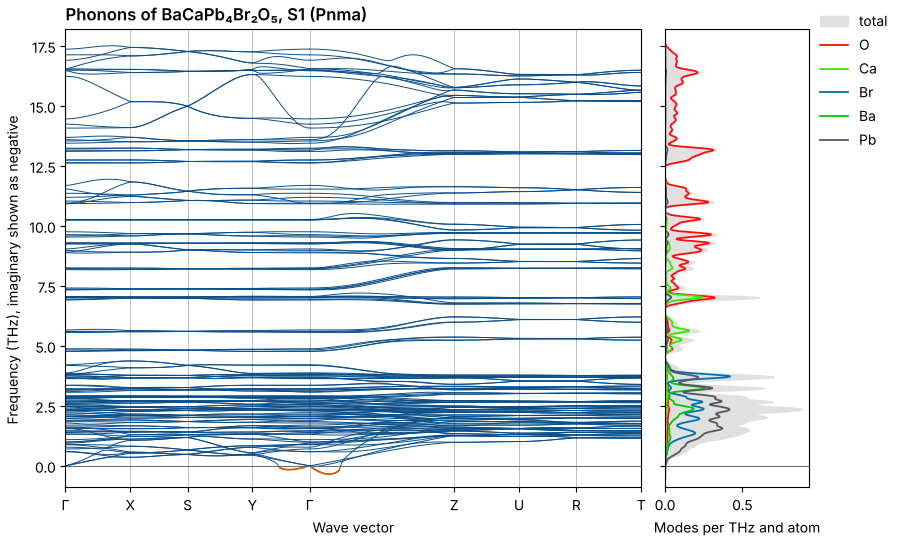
The phonon dispersion of S1, the lowest state, and its density of states by element, from finite displacements in a supercell of 832 atoms in the learned potential, with no splitting of longitudinal and transverse optical modes at Γ. A branch dips to 0.34i THz, but only where it is interpolated: at the wave vectors that the supercell holds, none is imaginary. The search's smaller supercell had given 0.41i THz at q = (0, 0.5, 0), which this one doesn't bear out. The top tenth of the frequency range, which ends near 17.5 THz, is 96% O by kinetic energy, and the lowest 15% of the modes are 63% Pb and 24% Br.

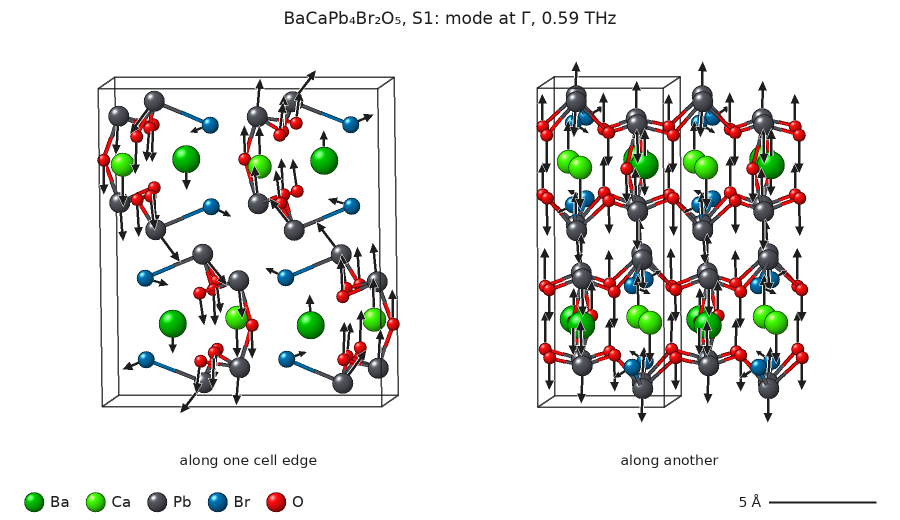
The lowest optical mode at Γ, in S1: 0.59 THz (20 cm⁻¹). By kinetic energy it is 78% Pb. The arrows give the atoms' displacements, much enlarged and seen along two edges of the cell. Those under 15% of the largest are left out.

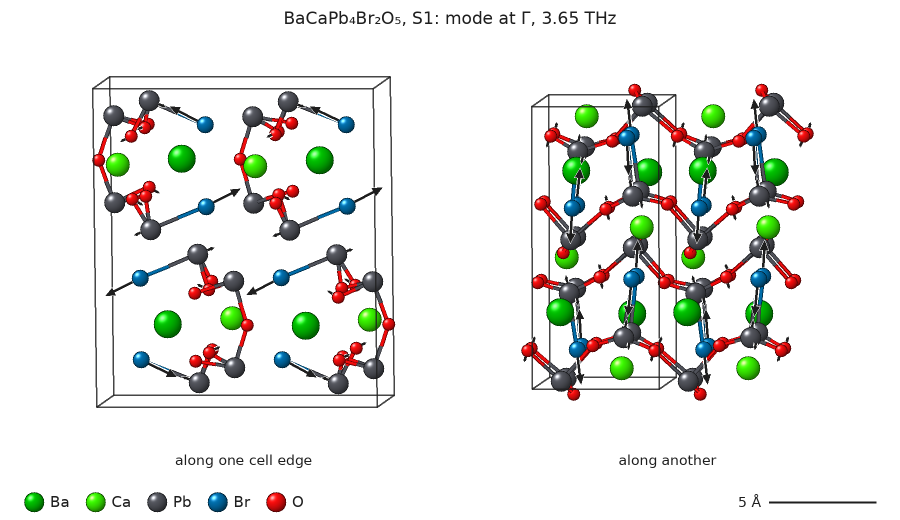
The mode at Γ in which Br carries most of the motion, in S1: 3.65 THz (122 cm⁻¹). By kinetic energy it is 84% Br and 15% Pb. The arrows give the atoms' displacements, much enlarged and seen along two edges of the cell. Those under 15% of the largest are left out.

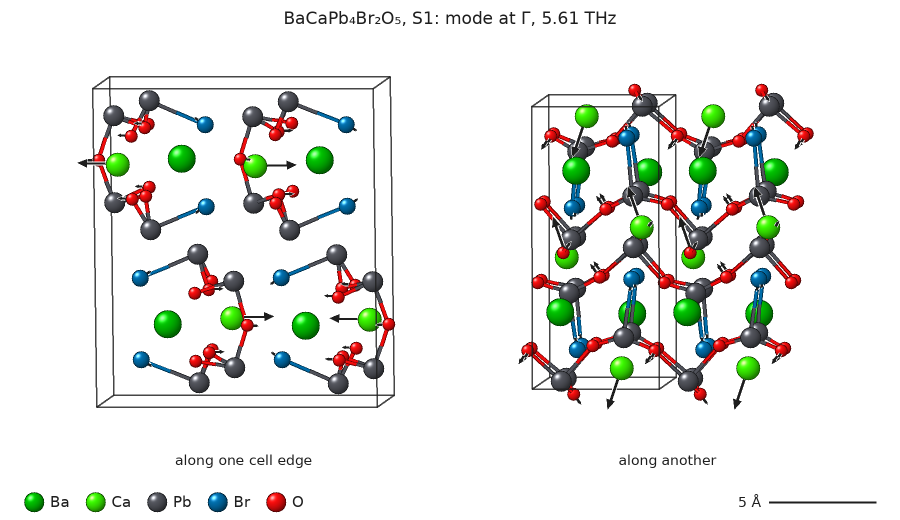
The mode at Γ in which Ca carries most of the motion, in S1: 5.61 THz (187 cm⁻¹). By kinetic energy it is 73% Ca. The arrows give the atoms' displacements, much enlarged and seen along two edges of the cell. Those under 15% of the largest are left out.

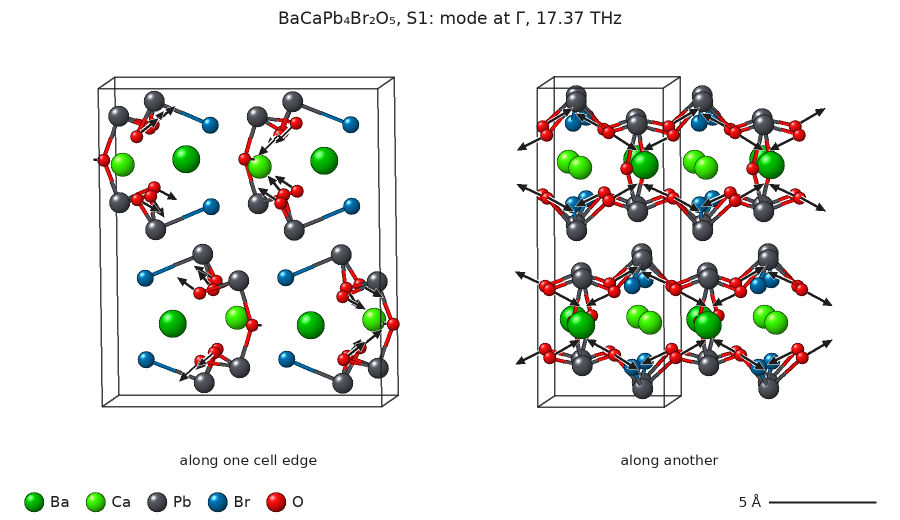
The highest mode at Γ, in S1: 17.37 THz (579 cm⁻¹). By kinetic energy it is 96% O. The arrows give the atoms' displacements, much enlarged and seen along two edges of the cell. Those under 15% of the largest are left out.

## S5, at +13.8 meV/atom

Harmonic phonons, in a supercell of 104 atoms: the mean frequency is 6.13 THz and the highest 17.43 THz.
This small supercell only interpolates most wave vectors, so imaginary modes in it are weak evidence of instability. They came out at q = (0, 0.5, 0.5), 0.42i THz (its cell is too large to follow); q = (0, 0.5, 0), 0.35i THz (its cell is too large to follow).
On the mesh, 0.3% of the modes came out below 0.3i THz. Imaginary modes count as real in what follows.
The zero-point energy is 38.1 meV/atom. The vibrational free energy is -24.7 meV/atom at 300 K and -342.6 at 900 K, with entropies of 4.32 and 7.46 k per atom.

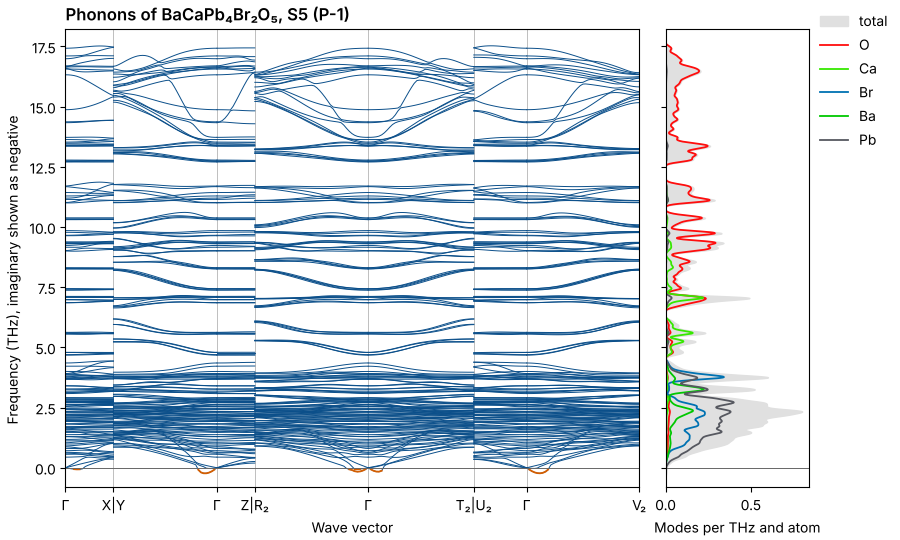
The phonon dispersion of S5, at +13.8 meV/atom, and its density of states by element, from finite displacements in a supercell of 832 atoms in the learned potential, with no splitting of longitudinal and transverse optical modes at Γ. A branch dips to 0.23i THz, but only where it is interpolated: at the wave vectors that the supercell holds, none is imaginary. The search's smaller supercell had given 0.42i THz at q = (0, 0.5, 0.5), which this one doesn't bear out. The top tenth of the frequency range, which ends near 17.5 THz, is 96% O by kinetic energy, and the lowest 15% of the modes are 60% Pb and 27% Br.

## S6, at +18.5 meV/atom

Harmonic phonons, in a supercell of 104 atoms: the mean frequency is 6.00 THz and the highest 16.19 THz.
This small supercell only interpolates most wave vectors, so imaginary modes in it are weak evidence of instability. They came out at q = (0.5, 0, 0.5), 0.83i THz (its cell is too large to follow); q = (0.5, 0, 0), 0.48i THz (its cell is too large to follow); q = (0, 0.5, 0.5), 0.42i THz (its cell is too large to follow).
The zero-point energy is 37.2 meV/atom. The vibrational free energy is -26.0 meV/atom at 300 K and -345.7 at 900 K, with entropies of 4.35 and 7.50 k per atom.

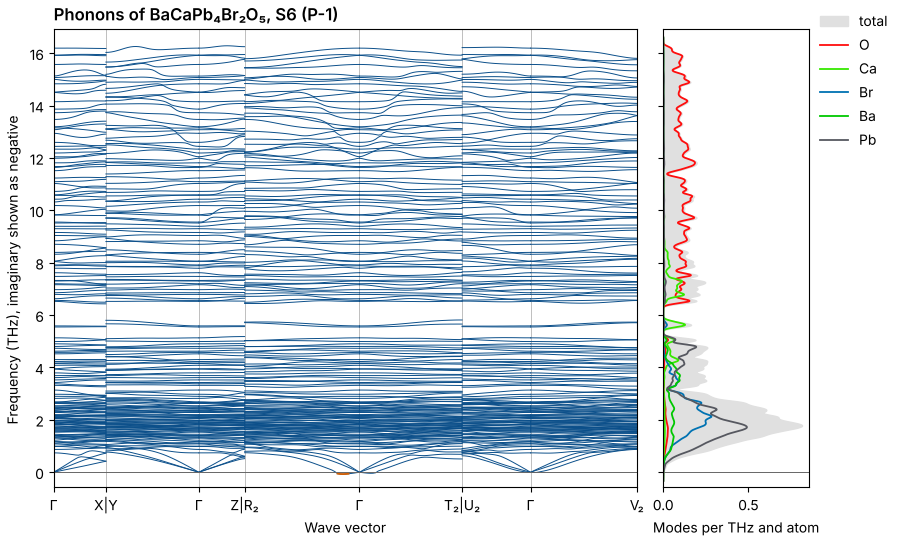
The phonon dispersion of S6, at +18.5 meV/atom, and its density of states by element, from finite displacements in a supercell of 832 atoms in the learned potential, with no splitting of longitudinal and transverse optical modes at Γ. No branch is imaginary by more than 0.1i THz. The search's smaller supercell had given 0.83i THz at q = (0.5, 0, 0.5), which this one doesn't bear out. The top tenth of the frequency range, which ends near 16.3 THz, is 96% O by kinetic energy, and the lowest 15% of the modes are 62% Pb and 20% Br.
